# Bound pairs of defects: KY6AgAuBr21, polymorph F2

The nominal charges in KY6AgAuBr21 are K +1, Y +3, Ag +1, Au +1 and Br -1.

Defects of opposite charge attract, and two antisites that undo each other can sit side by side. So the cheapest neutral exchanges or pairs of vacancies were put in one cell and relaxed, the first on its chosen site and the second on the nearest site of its kind. A vacancy near its own interstitial wasn't tried. Such a pair may heal, but where it doesn't it can be much cheaper than the two apart. Such a cell is neutral, but its dipole still meets its images. That is taken away as for two point charges, of the size that the two have when apart, in the static permittivity, and half of it joins the error bar, taken at their nominal charges if those are larger.

The supercell of 60 atoms, the settings of VASP's r²SCAN+rVV10, the formation energy and the crystal's chemical potentials are those of the native point defects. There the perfect cell's energy was −1055.1113 eV, and HSE06's band edges gave E_v = −0.680 eV and a gap of 4.02 eV.

## The Ag-on-K antisite with the K-on-Ag antisite

The two sites are 4.04 Å apart in the perfect crystal. VASP printed this energy after each step of the relaxation, in eV, and then these last iterations.

```
   1 F= -.10535237E+04 E0= -.10535237E+04  d E =-.154975E-22
   1 F= -.10544967E+04 E0= -.10544967E+04  d E =-.105450E+04
   2 F= -.10549085E+04 E0= -.10549085E+04  d E =-.105491E+04
   3 F= -.10550102E+04 E0= -.10550102E+04  d E =-.105501E+04
   4 F= -.10550423E+04 E0= -.10550423E+04  d E =-.105504E+04
   5 F= -.10550545E+04 E0= -.10550545E+04  d E =-.105505E+04
   6 F= -.10550629E+04 E0= -.10550629E+04  d E =-.105506E+04
   7 F= -.10550670E+04 E0= -.10550670E+04  d E =-.105507E+04
   8 F= -.10550692E+04 E0= -.10550692E+04  d E =-.105507E+04
   1 F= -.10550710E+04 E0= -.10550710E+04  d E =-.205123E-38

       N       E                     dE             d eps       ncg     rms          rms(c)
...
DAV:   4    -0.105507184941E+04    0.59580E-02   -0.24125E-01   552   0.971E-01    0.698E-01
DAV:   5    -0.105507314915E+04   -0.12997E-02   -0.34070E-02   584   0.318E-01    0.478E-01
DAV:   6    -0.105507149783E+04    0.16513E-02   -0.55784E-03   544   0.144E-01    0.165E-01
DAV:   7    -0.105507105770E+04    0.44014E-03   -0.25771E-03   704   0.116E-01    0.112E-01
DAV:   8    -0.105507092491E+04    0.13279E-03   -0.13959E-03   592   0.810E-02    0.802E-02
DAV:   9    -0.105507095629E+04   -0.31381E-04   -0.54091E-04   456   0.432E-02
   1 F= -.10550710E+04 E0= -.10550710E+04  d E =-.205123E-38

  free  energy   TOTEN  =     -1055.07095629 eV
  energy  without entropy=    -1055.07095629  energy(sigma->0) =    -1055.07095629
```

With the other k-point the same atoms gave this.

```
   1 F= -.10550423E+04 E0= -.10550423E+04  d E =-.384617E-44
```

Among the native defects, the two relaxed states gave these values.

| State | E_defect − E_perfect (eV) | Far atoms' constant (V) | E_corr (eV) | E_f against the pure elements, at E_F = 0 (eV) |
|---|---|---|---|---|
| Ag-on-K antisite at 0 | −12.261 | 0.000 | 0.000 | 3.08 |
| K-on-Ag antisite at 0 | 12.296 | 0.000 | 0.000 | −3.04 |

The pair's cell lies −1055.0710 − (−1055.1113) = 0.040 eV from the perfect one, and its largest force ended at 0.025 eV/Å. The relaxation and the second sampling of k took 13 min of wall time on 16 CPU cores. Far apart the two are cheapest at charges 0 and 0, where they cost (−12.261) + (0.000) + (12.296) + (0.000) = 0.035 eV, counting each one's difference and its correction. Their binding energy is 0.035 − (0.040) = 0.00 ± 0.01 eV, where a positive value means that they attract. The error bar covers the k-points, the corrections and the three relaxations, and leaves out strain between images and the functional. An exchange adds and removes nothing, so the pair costs 0.04 eV under any conditions.

## The Ag-on-Au antisite with the Au-on-Ag antisite

The two sites are 2.79 Å apart in the perfect crystal. VASP printed this energy after each step of the relaxation, in eV, and then these last iterations.

```
   1 F= -.10542719E+04 E0= -.10542719E+04  d E =-.566454E-18
   1 F= -.10544148E+04 E0= -.10544148E+04  d E =-.105441E+04
   2 F= -.10544682E+04 E0= -.10544682E+04  d E =-.105447E+04
   3 F= -.10545014E+04 E0= -.10545014E+04  d E =-.105450E+04
   4 F= -.10545380E+04 E0= -.10545380E+04  d E =-.105454E+04
   5 F= -.10545691E+04 E0= -.10545691E+04  d E =-.105457E+04
   6 F= -.10546041E+04 E0= -.10546041E+04  d E =-.105460E+04
   7 F= -.10546455E+04 E0= -.10546455E+04  d E =-.105465E+04
   8 F= -.10546653E+04 E0= -.10546653E+04  d E =-.105467E+04
   9 F= -.10546893E+04 E0= -.10546893E+04  d E =-.105469E+04
  10 F= -.10547076E+04 E0= -.10547076E+04  d E =-.105471E+04
  11 F= -.10547215E+04 E0= -.10547215E+04  d E =-.105472E+04
  12 F= -.10547314E+04 E0= -.10547314E+04  d E =-.105473E+04
  13 F= -.10547379E+04 E0= -.10547379E+04  d E =-.105474E+04
  14 F= -.10547408E+04 E0= -.10547408E+04  d E =-.105474E+04
  15 F= -.10547441E+04 E0= -.10547441E+04  d E =-.105474E+04
  16 F= -.10547466E+04 E0= -.10547466E+04  d E =-.105475E+04
   1 F= -.10547474E+04 E0= -.10547474E+04  d E =-.809627E-17

       N       E                     dE             d eps       ncg     rms          rms(c)
...
DAV:   3    -0.105474947040E+04    0.52533E-01   -0.14432E-01   560   0.847E-01    0.454E-01
DAV:   4    -0.105474786988E+04    0.16005E-02   -0.68004E-02   536   0.492E-01    0.387E-01
DAV:   5    -0.105474804925E+04   -0.17937E-03   -0.76266E-03   592   0.149E-01    0.247E-01
DAV:   6    -0.105474759022E+04    0.45903E-03   -0.12985E-03   496   0.792E-02    0.836E-02
DAV:   7    -0.105474742931E+04    0.16091E-03   -0.58695E-04   472   0.715E-02    0.710E-02
DAV:   8    -0.105474739156E+04    0.37753E-04   -0.78935E-04   496   0.629E-02
   1 F= -.10547474E+04 E0= -.10547474E+04  d E =-.809627E-17

  free  energy   TOTEN  =     -1054.74739156 eV
  energy  without entropy=    -1054.74739156  energy(sigma->0) =    -1054.74739156
```

With the other k-point the same atoms gave this.

```
   1 F= -.10547229E+04 E0= -.10547229E+04  d E =-.357180E-26
```

Among the native defects, the two relaxed states gave these values.

| State | E_defect − E_perfect (eV) | Far atoms' constant (V) | E_corr (eV) | E_f against the pure elements, at E_F = 0 (eV) |
|---|---|---|---|---|
| Ag-on-Au antisite at 0 | 28.726 | 0.000 | 0.000 | −0.62 |
| Au-on-Ag antisite at 0 | −28.681 | 0.000 | 0.000 | 0.66 |

The pair's cell lies −1054.7474 − (−1055.1113) = 0.364 eV from the perfect one, and its largest force ended at 0.028 eV/Å. The relaxation and the second sampling of k took 20 min of wall time on 16 CPU cores. Far apart the two are cheapest at charges 0 and 0, where they cost (28.726) + (0.000) + (−28.681) + (0.000) = 0.045 eV, counting each one's difference and its correction. Their binding energy is 0.045 − (0.364) = −0.32 ± 0.01 eV, where a positive value means that they attract. The error bar covers the k-points, the corrections and the three relaxations, and leaves out strain between images and the functional. An exchange adds and removes nothing, so the pair costs 0.36 eV under any conditions.

## The Au-on-K antisite with the K-on-Au antisite

The two sites are 5.74 Å apart in the perfect crystal. VASP printed this energy after each step of the relaxation, in eV, and then these last iterations.

```
   1 F= -.10499038E+04 E0= -.10499038E+04  d E =-.147597E-15
   1 F= -.10517476E+04 E0= -.10517476E+04  d E =-.105175E+04
   2 F= -.10529017E+04 E0= -.10529017E+04  d E =-.105290E+04
   3 F= -.10533905E+04 E0= -.10533905E+04  d E =-.105339E+04
   4 F= -.10536379E+04 E0= -.10536379E+04  d E =-.105364E+04
   5 F= -.10537948E+04 E0= -.10537948E+04  d E =-.105379E+04
   6 F= -.10539318E+04 E0= -.10539318E+04  d E =-.105393E+04
   7 F= -.10540748E+04 E0= -.10540748E+04  d E =-.105407E+04
   8 F= -.10542047E+04 E0= -.10542047E+04  d E =-.105420E+04
   9 F= -.10542232E+04 E0= -.10542232E+04  d E =-.105422E+04
  10 F= -.10543138E+04 E0= -.10543138E+04  d E =-.105431E+04
  11 F= -.10543462E+04 E0= -.10543462E+04  d E =-.105435E+04
  12 F= -.10543707E+04 E0= -.10543707E+04  d E =-.105437E+04
  13 F= -.10543993E+04 E0= -.10543993E+04  d E =-.105440E+04
  14 F= -.10544125E+04 E0= -.10544125E+04  d E =-.105441E+04
  15 F= -.10544378E+04 E0= -.10544378E+04  d E =-.105444E+04
  16 F= -.10544710E+04 E0= -.10544710E+04  d E =-.105447E+04
  17 F= -.10544920E+04 E0= -.10544920E+04  d E =-.105449E+04
  18 F= -.10545115E+04 E0= -.10545115E+04  d E =-.105451E+04
  19 F= -.10545209E+04 E0= -.10545209E+04  d E =-.105452E+04
  20 F= -.10545252E+04 E0= -.10545252E+04  d E =-.105453E+04
  21 F= -.10545336E+04 E0= -.10545336E+04  d E =-.105453E+04
  22 F= -.10545382E+04 E0= -.10545382E+04  d E =-.105454E+04
  23 F= -.10545430E+04 E0= -.10545430E+04  d E =-.105454E+04
  24 F= -.10545514E+04 E0= -.10545514E+04  d E =-.105455E+04
  25 F= -.10545576E+04 E0= -.10545576E+04  d E =-.105456E+04
  26 F= -.10545690E+04 E0= -.10545690E+04  d E =-.105457E+04
  27 F= -.10545816E+04 E0= -.10545816E+04  d E =-.105458E+04
  28 F= -.10545889E+04 E0= -.10545889E+04  d E =-.105459E+04
  29 F= -.10545938E+04 E0= -.10545938E+04  d E =-.105459E+04
  30 F= -.10545982E+04 E0= -.10545982E+04  d E =-.105460E+04
   1 F= -.10546011E+04 E0= -.10546011E+04  d E =-.521943E-52

       N       E                     dE             d eps       ncg     rms          rms(c)
...
DAV:   5    -0.105460332454E+04   -0.19550E-02   -0.41528E-02   600   0.345E-01    0.592E-01
DAV:   6    -0.105460168129E+04    0.16432E-02   -0.59055E-03   544   0.156E-01    0.212E-01
DAV:   7    -0.105460117706E+04    0.50423E-03   -0.30391E-03   560   0.148E-01    0.114E-01
DAV:   8    -0.105460099715E+04    0.17991E-03   -0.24698E-03   680   0.129E-01    0.108E-01
DAV:   9    -0.105460112480E+04   -0.12765E-03   -0.12675E-03   488   0.547E-02    0.846E-02
DAV:  10    -0.105460108906E+04    0.35735E-04   -0.67412E-05   304   0.170E-02
   1 F= -.10546011E+04 E0= -.10546011E+04  d E =-.521943E-52

  free  energy   TOTEN  =     -1054.60108906 eV
  energy  without entropy=    -1054.60108906  energy(sigma->0) =    -1054.60108906
```

With the other k-point the same atoms gave this.

```
   1 F= -.10545729E+04 E0= -.10545729E+04  d E =-.530461E-15
```

Among the native defects, the two relaxed states gave these values.

| State | E_defect − E_perfect (eV) | Far atoms' constant (V) | E_corr (eV) | E_f against the pure elements, at E_F = 0 (eV) |
|---|---|---|---|---|
| Au-on-K antisite at 0 | −40.709 | 0.000 | 0.000 | 3.97 |
| K-on-Au antisite at 0 | 40.996 | 0.000 | 0.000 | −3.68 |

The pair's cell lies −1054.6011 − (−1055.1113) = 0.510 eV from the perfect one, and its largest force ended at 0.033 eV/Å. The relaxation and the second sampling of k took 33 min of wall time on 16 CPU cores. Far apart the two are cheapest at charges 0 and 0, where they cost (−40.709) + (0.000) + (40.996) + (0.000) = 0.287 eV, counting each one's difference and its correction. Their binding energy is 0.287 − (0.510) = −0.22 ± 0.01 eV, where a positive value means that they attract. The error bar covers the k-points, the corrections and the three relaxations, and leaves out strain between images and the functional. An exchange adds and removes nothing, so the pair costs 0.51 eV under any conditions.

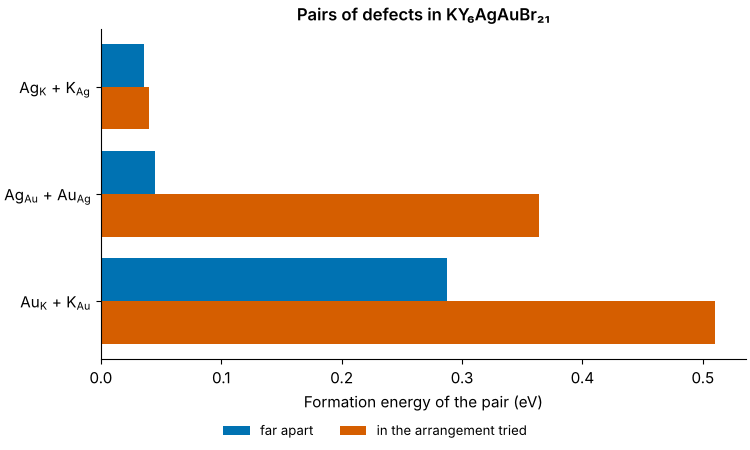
Each neutral pair's formation energy with its two defects far apart, and with the second on the nearest site of its kind to the first one's chosen site, which needn't be the closest pair in the crystal. The difference is their binding energy. A subscript is the site.

One arrangement of each pair was tried: the first defect on its chosen site, and the second on the nearest to that, which needn't be its own best. Another may bind more strongly.
